# The electronic structure of DyZnBi2Cl11, state by state (part 1 of 2)

The nominal charges in DyZnBi2Cl11 are Dy +3, Zn +2, Bi +3 and Cl -1. A search with a learned interatomic potential found its low states, of which a few were chosen to stand for the rest. The states were relaxed in DFT (VASP 6.6.1, r²SCAN+rVV10, PAW, a cutoff of 600 eV, no spin-orbit coupling and no U), keeping their symmetry. They were picked by the potential's energies, as the lowest states of the close polymorphs and of some unlike ones, with samples of the orderings, so some low states are left out. The relaxations used a coarser k-mesh than the final energies and bands. The 4f electrons of Dy were held in the core. A structure is given by its space group, its conventional cell in Å and degrees, and one atom of each site, with its Wyckoff position and fractional coordinates. Wave vectors and meshes refer to the primitive cell that was calculated, which isn't always the one printed. An atom's neighbours are those within 1.2 times the distance of its nearest, with each distance scaled by the two atoms' covalent radii, and any within the sum of those radii.

F1-1, one ordering of polymorph F1, has 60 atoms in the cell that was calculated.
Its relaxation, from the learned potential's structure, with the volume in Å³/atom, the pressure in GPa, the largest force in eV/Å and the energy in meV/atom above the last step's:
26.017 +0.65 0.446 +4.77
26.515 +0.26 0.435 +5.26
26.014 +0.21 0.165 +1.17
25.988 +0.15 0.090 +0.42
25.972 +0.14 0.045 +0.07
25.995 +0.05 0.024 0.00
Relaxed:
P1; a 3.852, b 20.425, c 20.860, α 71.9, β 90.0, γ 90.0
Dy 0.399 0.108 0.291
Dy 0.900 0.246 0.401
Dy 0.899 0.745 0.906
Dy 0.399 0.856 0.043
Zn 0.898 0.138 0.810
Zn 0.900 0.029 0.694
Zn 0.901 0.364 0.039
Zn 0.908 0.252 0.922
Bi 0.915 0.891 0.566
Bi 0.397 0.763 0.420
Bi 0.900 0.996 0.154
Bi 0.395 0.358 0.539
Bi 0.908 0.499 0.650
Bi 0.396 0.612 0.790
Bi 0.895 0.616 0.297
Bi 0.400 0.490 0.154
Cl 0.900 0.210 0.281
Cl 0.898 0.645 0.411
Cl 0.397 0.879 0.451
Cl 0.401 0.578 0.572
Cl 0.899 0.120 0.190
Cl 0.399 0.888 0.165
Cl 0.899 0.033 0.366
Cl 0.402 0.802 0.634
Cl 0.897 0.831 0.333
Cl 0.399 0.984 0.259
Cl 0.897 0.735 0.519
Cl 0.900 0.466 0.526
Cl 0.902 0.920 0.684
Cl 0.399 0.193 0.761
Cl 0.400 0.320 0.325
Cl 0.900 0.369 0.433
Cl 0.400 0.144 0.411
Cl 0.900 0.276 0.615
Cl 0.899 0.027 0.805
Cl 0.402 0.990 0.536
Cl 0.400 0.234 0.501
Cl 0.400 0.086 0.648
Cl 0.899 0.718 0.782
Cl 0.903 0.141 0.919
Cl 0.402 0.419 0.989
Cl 0.399 0.076 0.077
Cl 0.900 0.625 0.684
Cl 0.400 0.389 0.663
Cl 0.900 0.532 0.867
Cl 0.903 0.370 0.145
Cl 0.407 0.306 0.871
Cl 0.400 0.485 0.756
Cl 0.906 0.254 0.031
Cl 0.899 0.960 0.031
Cl 0.899 0.467 0.252
Cl 0.398 0.716 0.271
Cl 0.399 0.823 0.834
Cl 0.899 0.867 0.943
Cl 0.399 0.644 0.915
Cl 0.899 0.779 0.116
Cl 0.399 0.527 0.363
Cl 0.899 0.551 0.063
Cl 0.399 0.733 0.007
Cl 0.399 0.609 0.177
Dy has 8 Cl at 2.65–2.84 Å; Zn has 4 Cl at 2.26–2.31 Å; Bi has 5 to 8 Cl at 2.62–3.19 Å (uncounted ones from 3.15).
By those neighbours, the Dy polyhedra share edges and faces with one another and form chains; the Zn polyhedra share corners with one another and form chains; the Bi polyhedra share corners, edges and faces with one another and form chains. All the bonds between cations and anions together form chains and sheets.

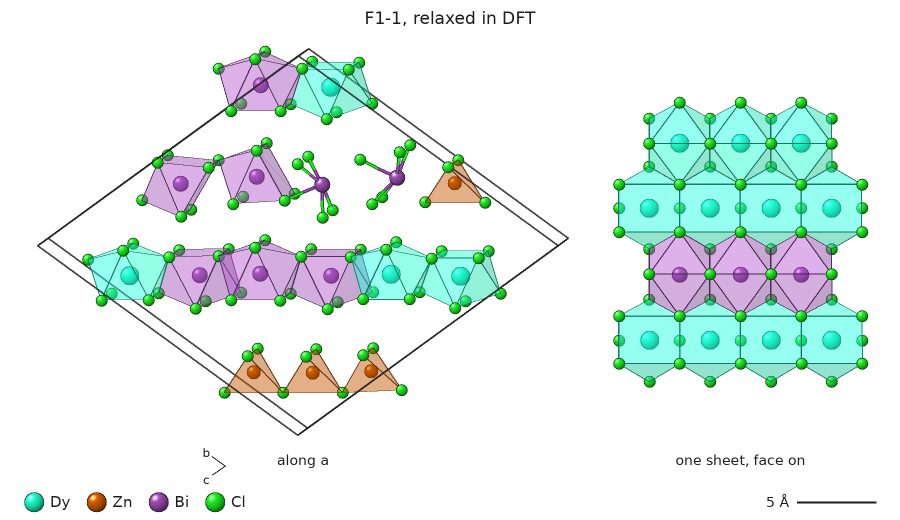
F1-1, relaxed in DFT, seen along a (left) and as one sheet, face on (right), with its conventional cell outlined. Polyhedra are drawn round Dy, Zn and Bi where four to nine neighbours enclose it.

Volume 26.00 Å³/atom. Energy 0.0 meV/atom above DFT's lowest, where the learned potential had 0.0 above its own lowest of these.
On the final k-mesh, 6×2×2, the largest force is 0.024 eV/Å.
The gap is 3.40 eV, and direct to within 0.005 eV.
The valence top lies at k = (0.000, 0.000, 0.500) in the calculated cell's axes, and is 86% Cl p and 8% Bi s. Its inverse masses along x, y and z are 0.42, 0.10 and 0.16 per electron mass.
The conduction bottom lies at k = (0.000, 0.500, 0.500) in the calculated cell's axes, and is 74% Bi p, 11% Cl p and 11% Cl s. Its inverse masses along x, y and z are 2.50, 0.25 and 0.17 per electron mass.
The relaxation and the bands in r²SCAN+rVV10 took 6017 s on 60 CPU cores (Intel(R) Xeon(R) Processor).
The density of states per eV and atom, smeared by 0.1 eV, against the energy in eV from the valence top. An orbital's share counts only what lies in the atoms' spheres. Energies with no states are left out. Columns: total, Cl p, Zn d, Dy d, Bi s, Bi p.
-5.8: 0.01 0.00 0.00 0.00 0.00 0.00
-5.6: 0.32 0.02 0.27 0.00 0.00 0.00
-5.4: 0.78 0.04 0.64 0.00 0.00 0.00
-5.2: 0.82 0.03 0.71 0.00 0.00 0.00
-5.0: 1.17 0.02 1.08 0.00 0.00 0.00
-4.8: 0.23 0.00 0.21 0.00 0.00 0.00
-4.6: 0.01 0.00 0.00 0.00 0.00 0.00
-4.4: 0.08 0.02 0.01 0.00 0.00 0.00
-4.2: 0.26 0.06 0.02 0.00 0.00 0.02
-4.0: 0.56 0.14 0.02 0.01 0.00 0.04
-3.8: 0.79 0.21 0.02 0.01 0.00 0.06
-3.6: 0.68 0.19 0.01 0.01 0.00 0.05
-3.4: 0.74 0.21 0.01 0.01 0.00 0.05
-3.2: 0.73 0.21 0.01 0.01 0.00 0.04
-3.0: 0.73 0.22 0.01 0.02 0.00 0.03
-2.8: 0.86 0.27 0.01 0.02 0.00 0.04
-2.6: 0.79 0.25 0.01 0.01 0.00 0.03
-2.4: 0.87 0.28 0.01 0.01 0.00 0.02
-2.2: 0.94 0.32 0.02 0.03 0.00 0.02
-2.0: 1.05 0.37 0.02 0.03 0.00 0.01
-1.8: 1.23 0.45 0.02 0.03 0.01 0.01
-1.6: 1.33 0.50 0.02 0.03 0.01 0.01
-1.4: 1.48 0.57 0.02 0.03 0.01 0.01
-1.2: 1.55 0.62 0.02 0.02 0.01 0.01
-1.0: 1.57 0.64 0.03 0.02 0.01 0.01
-0.8: 1.67 0.70 0.02 0.01 0.02 0.01
-0.6: 1.71 0.72 0.02 0.01 0.04 0.01
-0.4: 1.55 0.66 0.02 0.01 0.06 0.00
-0.2: 0.69 0.30 0.01 0.00 0.03 0.00
0.0: 0.13 0.06 0.00 0.00 0.00 0.00
3.4: 0.03 0.00 0.00 0.00 0.00 0.01
3.6: 0.05 0.00 0.00 0.00 0.00 0.02
3.8: 0.14 0.01 0.00 0.00 0.00 0.05
4.0: 0.24 0.03 0.00 0.00 0.00 0.10
4.2: 0.38 0.05 0.00 0.01 0.00 0.15
4.4: 0.59 0.07 0.00 0.02 0.00 0.23
4.6: 0.76 0.10 0.00 0.05 0.00 0.28
4.8: 0.96 0.13 0.00 0.07 0.00 0.35
5.0: 0.75 0.11 0.00 0.05 0.00 0.28
5.2: 0.48 0.07 0.00 0.05 0.00 0.16
5.4: 0.19 0.02 0.00 0.05 0.00 0.02
5.6: 0.11 0.01 0.00 0.05 0.00 0.00
5.8: 0.35 0.03 0.00 0.16 0.00 0.01
6.0: 0.35 0.03 0.00 0.17 0.00 0.01
6.2: 0.38 0.03 0.00 0.21 0.00 0.01
6.4: 0.55 0.04 0.00 0.30 0.00 0.01
6.6: 0.51 0.04 0.00 0.29 0.00 0.01
6.8: 0.47 0.05 0.00 0.23 0.00 0.00
7.0: 0.31 0.03 0.00 0.15 0.00 0.00
7.2: 0.17 0.01 0.00 0.10 0.00 0.00
7.4: 0.24 0.02 0.00 0.10 0.00 0.00
7.6: 0.25 0.02 0.00 0.07 0.00 0.00
7.8: 0.25 0.02 0.00 0.06 0.00 0.00
8.0: 0.29 0.02 0.00 0.02 0.00 0.00
8.2: 0.22 0.01 0.00 0.00 0.00 0.00
8.4: 0.30 0.02 0.00 0.00 0.00 0.00
8.6: 0.32 0.02 0.00 0.00 0.00 0.00

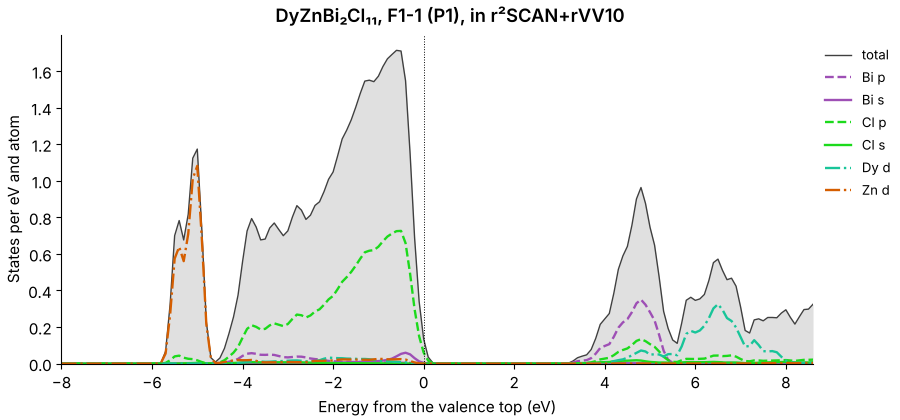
Density of states of F1-1, smeared by 0.1 eV. The gap on the k-mesh is 3.40 eV. The valence top has most weight on Cl p, and the conduction bottom on Bi p. No bands along a path were calculated for this cell of 60 atoms.

F1-154, an ordering of polymorph F1, has 60 atoms in the cell that was calculated.
Relaxed:
P1; a 3.852, b 20.406, c 20.833, α 71.8, β 89.9, γ 89.9
Dy 0.392 0.755 0.421
Dy 0.895 0.993 0.157
Dy 0.397 0.105 0.290
Dy 0.897 0.497 0.649
Zn 0.905 0.139 0.812
Zn 0.916 0.029 0.693
Zn 0.906 0.367 0.041
Zn 0.910 0.253 0.926
Bi 0.953 0.890 0.560
Bi 0.900 0.248 0.396
Bi 0.390 0.357 0.538
Bi 0.397 0.608 0.788
Bi 0.900 0.618 0.296
Bi 0.384 0.493 0.156
Bi 0.902 0.746 0.902
Bi 0.394 0.854 0.044
Cl 0.899 0.210 0.275
Cl 0.893 0.649 0.414
Cl 0.392 0.874 0.453
Cl 0.397 0.573 0.575
Cl 0.894 0.115 0.190
Cl 0.395 0.890 0.168
Cl 0.896 0.030 0.365
Cl 0.411 0.802 0.632
Cl 0.892 0.825 0.340
Cl 0.396 0.982 0.257
Cl 0.893 0.733 0.515
Cl 0.896 0.465 0.528
Cl 0.913 0.922 0.683
Cl 0.405 0.196 0.764
Cl 0.397 0.326 0.317
Cl 0.897 0.373 0.430
Cl 0.396 0.141 0.408
Cl 0.895 0.278 0.615
Cl 0.911 0.030 0.805
Cl 0.412 0.990 0.535
Cl 0.395 0.234 0.503
Cl 0.416 0.089 0.649
Cl 0.900 0.716 0.778
Cl 0.906 0.143 0.921
Cl 0.406 0.424 0.995
Cl 0.396 0.070 0.082
Cl 0.899 0.620 0.682
Cl 0.394 0.392 0.661
Cl 0.899 0.526 0.863
Cl 0.904 0.377 0.148
Cl 0.410 0.309 0.876
Cl 0.398 0.483 0.750
Cl 0.908 0.258 0.035
Cl 0.897 0.962 0.034
Cl 0.895 0.473 0.255
Cl 0.394 0.719 0.277
Cl 0.401 0.826 0.826
Cl 0.899 0.870 0.938
Cl 0.399 0.636 0.914
Cl 0.896 0.774 0.123
Cl 0.395 0.532 0.367
Cl 0.896 0.557 0.066
Cl 0.398 0.729 0.010
Cl 0.393 0.613 0.181
Dy has 7 or 8 Cl at 2.64–2.93 Å; Zn has 4 Cl at 2.26–2.34 Å; Bi has 6 to 8 Cl at 2.63–3.14 Å (uncounted ones from 3.19).
By those neighbours, the Dy polyhedra share edges and faces with one another and form chains; the Zn polyhedra share corners with one another and form chains; the Bi polyhedra share corners, edges and faces with one another and form chains. All the bonds between cations and anions together form sheets.
Volume 25.93 Å³/atom. Energy +5.0 meV/atom above DFT's lowest, where the learned potential had +5.4 above its own lowest of these.
On the final k-mesh, 6×2×2, the largest force is 0.040 eV/Å.
The gap is 3.06 eV, and the smallest direct one 3.12 eV.
The valence top lies at k = (0.167, 0.000, 0.000) in the calculated cell's axes, and is 86% Cl p and 10% Bi s. Its inverse masses along x, y and z are 0.24, 0.01 and 0.03 per electron mass.
The conduction bottom lies at k = (0.000, 0.000, 0.000) in the calculated cell's axes, and is 72% Bi p, 13% Cl p, 10% Cl s and 3% Dy d. Its inverse masses along x, y and z are 2.28, 0.03 and 0.03 per electron mass.
The relaxation and the bands in r²SCAN+rVV10 took 6447 s on 60 CPU cores (Intel(R) Xeon(R) Processor).

F1-200, an ordering of polymorph F1, has 60 atoms in the cell that was calculated.
Relaxed:
P1; a 3.851, b 20.314, c 20.899, α 71.8, β 90.0, γ 90.0
Dy 0.897 0.248 0.400
Dy 0.400 0.361 0.533
Dy 0.899 0.495 0.647
Dy 0.899 0.614 0.294
Zn 0.908 0.144 0.808
Zn 0.909 0.033 0.692
Zn 0.903 0.368 0.043
Zn 0.905 0.258 0.924
Bi 0.937 0.889 0.565
Bi 0.373 0.755 0.424
Bi 0.895 0.996 0.151
Bi 0.400 0.105 0.293
Bi 0.403 0.603 0.788
Bi 0.396 0.488 0.160
Bi 0.901 0.741 0.903
Bi 0.401 0.852 0.043
Cl 0.897 0.214 0.280
Cl 0.897 0.645 0.412
Cl 0.390 0.876 0.455
Cl 0.398 0.572 0.574
Cl 0.897 0.121 0.186
Cl 0.398 0.887 0.165
Cl 0.897 0.027 0.371
Cl 0.407 0.802 0.636
Cl 0.891 0.827 0.338
Cl 0.397 0.981 0.259
Cl 0.892 0.733 0.523
Cl 0.899 0.463 0.525
Cl 0.909 0.924 0.684
Cl 0.407 0.201 0.760
Cl 0.397 0.325 0.324
Cl 0.898 0.372 0.433
Cl 0.396 0.145 0.413
Cl 0.900 0.283 0.607
Cl 0.908 0.034 0.803
Cl 0.407 0.990 0.537
Cl 0.398 0.239 0.498
Cl 0.409 0.091 0.647
Cl 0.900 0.711 0.779
Cl 0.905 0.148 0.918
Cl 0.403 0.428 0.000
Cl 0.397 0.077 0.074
Cl 0.899 0.618 0.683
Cl 0.399 0.393 0.655
Cl 0.900 0.520 0.863
Cl 0.901 0.374 0.152
Cl 0.405 0.314 0.876
Cl 0.399 0.480 0.748
Cl 0.903 0.261 0.034
Cl 0.898 0.963 0.028
Cl 0.899 0.474 0.258
Cl 0.398 0.711 0.273
Cl 0.400 0.821 0.827
Cl 0.900 0.866 0.937
Cl 0.400 0.631 0.915
Cl 0.899 0.772 0.121
Cl 0.399 0.532 0.362
Cl 0.900 0.555 0.072
Cl 0.400 0.725 0.010
Cl 0.399 0.610 0.187
Dy has 8 Cl at 2.64–3.16 Å; Zn has 4 Cl at 2.27–2.33 Å; Bi has 6 to 8 Cl at 2.65–3.08 Å.
By those neighbours, the Dy polyhedra share edges and faces with one another and form chains; the Zn polyhedra share corners with one another and form chains; the Bi polyhedra share corners, edges and faces with one another and form chains. All the bonds between cations and anions together form sheets.
Volume 25.89 Å³/atom. Energy +4.8 meV/atom above DFT's lowest, where the learned potential had +6.1 above its own lowest of these.
On the final k-mesh, 6×2×2, the largest force is 0.030 eV/Å.
The gap is 3.20 eV, and the smallest direct one 3.24 eV.
The valence top lies at k = (0.167, 0.000, 0.000) in the calculated cell's axes, and is 86% Cl p and 12% Bi s. Its inverse masses along x, y and z are 0.32, 0.01 and 0.04 per electron mass.
The conduction bottom lies at k = (0.000, 0.500, 0.500) in the calculated cell's axes, and is 70% Bi p, 15% Cl p, 8% Cl s and 5% Dy d. Its inverse masses along x, y and z are 2.15, 0.03 and 0.02 per electron mass.
The relaxation and the bands in r²SCAN+rVV10 took 6484 s on 60 CPU cores (Intel(R) Xeon(R) Processor).

F1-39, an ordering of polymorph F1, has 60 atoms in the cell that was calculated.
Its relaxation, from the learned potential's structure, with the volume in Å³/atom, the pressure in GPa, the largest force in eV/Å and the energy in meV/atom above the last step's:
25.943 +0.42 0.852 +14.06
25.458 +0.83 0.851 +14.42
25.917 +0.38 0.435 +4.49
25.986 +0.39 0.282 +0.98
26.071 +0.06 0.114 +0.36
26.079 +0.02 0.130 +0.24
26.050 +0.13 0.046 +0.06
26.070 +0.15 0.104 +0.04
26.113 +0.09 0.033 0.00
Relaxed:
P1; a 3.854, b 20.422, c 20.921, α 107.9, β 90.0, γ 90.0
Dy 0.102 0.006 0.155
Dy 0.603 0.893 0.290
Dy 0.602 0.640 0.536
Dy 0.103 0.505 0.649
Zn 0.090 0.858 0.810
Zn 0.083 0.966 0.693
Zn 0.096 0.635 0.041
Zn 0.093 0.747 0.925
Bi 0.079 0.108 0.568
Bi 0.610 0.238 0.424
Bi 0.102 0.753 0.399
Bi 0.603 0.394 0.788
Bi 0.102 0.384 0.300
Bi 0.608 0.508 0.155
Bi 0.099 0.256 0.903
Bi 0.605 0.146 0.044
Cl 0.103 0.790 0.277
Cl 0.104 0.356 0.414
Cl 0.605 0.122 0.454
Cl 0.603 0.429 0.575
Cl 0.102 0.883 0.190
Cl 0.603 0.109 0.167
Cl 0.104 0.969 0.364
Cl 0.595 0.196 0.635
Cl 0.105 0.170 0.337
Cl 0.603 0.016 0.255
Cl 0.104 0.266 0.522
Cl 0.103 0.539 0.528
Cl 0.092 0.076 0.685
Cl 0.591 0.804 0.761
Cl 0.603 0.675 0.321
Cl 0.102 0.628 0.435
Cl 0.603 0.859 0.410
Cl 0.101 0.716 0.610
Cl 0.087 0.968 0.804
Cl 0.595 0.009 0.537
Cl 0.603 0.764 0.503
Cl 0.584 0.910 0.647
Cl 0.101 0.286 0.778
Cl 0.092 0.857 0.920
Cl 0.596 0.579 0.992
Cl 0.602 0.929 0.082
Cl 0.102 0.381 0.683
Cl 0.602 0.607 0.658
Cl 0.102 0.475 0.863
Cl 0.098 0.627 0.146
Cl 0.593 0.692 0.875
Cl 0.603 0.518 0.749
Cl 0.095 0.744 0.034
Cl 0.102 0.038 0.034
Cl 0.103 0.531 0.253
Cl 0.603 0.283 0.273
Cl 0.601 0.175 0.827
Cl 0.102 0.131 0.938
Cl 0.602 0.364 0.913
Cl 0.103 0.225 0.122
Cl 0.603 0.473 0.365
Cl 0.103 0.446 0.064
Cl 0.602 0.271 0.010
Cl 0.604 0.390 0.180
Dy has 8 Cl at 2.65–2.83 Å; Zn has 4 Cl at 2.27–2.31 Å; Bi has 5 to 8 Cl at 2.62–3.21 Å (uncounted ones from 3.17).
By those neighbours, the Dy polyhedra share edges and faces with one another and form chains; the Zn polyhedra share corners with one another and form chains; the Bi polyhedra share corners, edges and faces with one another and form chains. All the bonds between cations and anions together form chains and sheets.

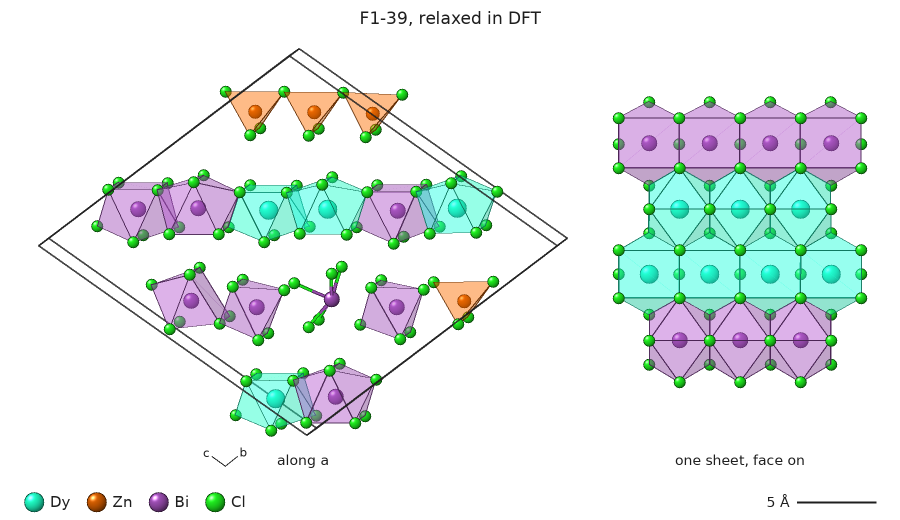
F1-39, relaxed in DFT, seen along a (left) and as one sheet, face on (right), with its conventional cell outlined. Polyhedra are drawn round Dy, Zn and Bi where four to nine neighbours enclose it.

Volume 26.11 Å³/atom. Energy +0.6 meV/atom above DFT's lowest, where the learned potential had +0.4 above its own lowest of these.
On the final k-mesh, 6×2×2, the largest force is 0.035 eV/Å.
The gap is 3.43 eV, and direct to within 0.005 eV.
The valence top lies at k = (0.000, 0.000, 0.500) in the calculated cell's axes, and is 86% Cl p and 10% Bi s. Its inverse masses along x, y and z are 0.51, 0.13 and 0.10 per electron mass.
The conduction bottom lies at k = (0.000, 0.000, 0.000) in the calculated cell's axes, and is 74% Bi p, 11% Cl p and 11% Cl s. Its inverse masses along x, y and z are 2.40, 0.08 and 0.38 per electron mass.
The relaxation and the bands in r²SCAN+rVV10 took 7638 s on 60 CPU cores (Intel(R) Xeon(R) Processor).
The density of states per eV and atom, smeared by 0.1 eV, against the energy in eV from the valence top. An orbital's share counts only what lies in the atoms' spheres. Energies with no states are left out. Columns: total, Cl p, Bi s, Bi p, Dy d, Zn d.
-5.6: 0.16 0.01 0.00 0.00 0.00 0.14
-5.4: 0.81 0.04 0.00 0.00 0.00 0.66
-5.2: 0.72 0.03 0.00 0.00 0.00 0.61
-5.0: 1.20 0.02 0.00 0.00 0.00 1.09
-4.8: 0.43 0.00 0.00 0.00 0.00 0.41
-4.6: 0.01 0.00 0.00 0.00 0.00 0.01
-4.4: 0.06 0.01 0.00 0.00 0.00 0.01
-4.2: 0.25 0.06 0.00 0.02 0.00 0.01
-4.0: 0.54 0.14 0.00 0.04 0.00 0.02
-3.8: 0.75 0.20 0.00 0.05 0.01 0.02
-3.6: 0.70 0.19 0.00 0.05 0.01 0.01
-3.4: 0.73 0.20 0.00 0.05 0.01 0.01
-3.2: 0.74 0.21 0.00 0.04 0.01 0.01
-3.0: 0.74 0.22 0.00 0.04 0.02 0.01
-2.8: 0.87 0.27 0.00 0.04 0.02 0.01
-2.6: 0.75 0.24 0.00 0.03 0.01 0.01
-2.4: 0.86 0.28 0.00 0.02 0.01 0.01
-2.2: 0.90 0.31 0.00 0.02 0.02 0.01
-2.0: 1.09 0.39 0.00 0.01 0.03 0.02
-1.8: 1.17 0.42 0.01 0.01 0.03 0.02
-1.6: 1.33 0.50 0.01 0.01 0.03 0.02
-1.4: 1.55 0.60 0.01 0.01 0.03 0.02
-1.2: 1.50 0.60 0.01 0.01 0.02 0.02
-1.0: 1.58 0.64 0.01 0.01 0.02 0.03
-0.8: 1.67 0.69 0.02 0.01 0.01 0.02
-0.6: 1.69 0.71 0.04 0.01 0.01 0.02
-0.4: 1.59 0.68 0.06 0.01 0.01 0.02
-0.2: 0.77 0.33 0.03 0.00 0.00 0.01
0.0: 0.16 0.07 0.00 0.00 0.00 0.00
0.2: 0.01 0.00 0.00 0.00 0.00 0.00
3.4: 0.03 0.00 0.00 0.01 0.00 0.00
3.6: 0.05 0.00 0.00 0.02 0.00 0.00
3.8: 0.14 0.01 0.00 0.06 0.00 0.00
4.0: 0.23 0.03 0.00 0.09 0.00 0.00
4.2: 0.37 0.04 0.00 0.14 0.01 0.00
4.4: 0.57 0.07 0.00 0.22 0.02 0.00
4.6: 0.73 0.10 0.00 0.27 0.04 0.00
4.8: 0.97 0.13 0.00 0.35 0.07 0.00
5.0: 0.77 0.11 0.00 0.29 0.05 0.00
5.2: 0.51 0.07 0.00 0.17 0.05 0.00
5.4: 0.17 0.02 0.00 0.02 0.04 0.00
5.6: 0.12 0.01 0.00 0.00 0.05 0.00
5.8: 0.31 0.02 0.00 0.01 0.14 0.00
6.0: 0.38 0.03 0.00 0.01 0.19 0.00
6.2: 0.38 0.03 0.00 0.01 0.21 0.00
6.4: 0.55 0.04 0.00 0.01 0.30 0.00
6.6: 0.52 0.04 0.00 0.01 0.30 0.00
6.8: 0.45 0.04 0.00 0.00 0.23 0.00
7.0: 0.33 0.03 0.00 0.00 0.15 0.00
7.2: 0.19 0.01 0.00 0.00 0.10 0.00
7.4: 0.23 0.02 0.00 0.00 0.11 0.00
7.6: 0.20 0.01 0.00 0.00 0.06 0.00
7.8: 0.26 0.02 0.00 0.00 0.06 0.00
8.0: 0.27 0.02 0.00 0.00 0.02 0.00
8.2: 0.29 0.02 0.00 0.00 0.01 0.00
8.4: 0.30 0.02 0.00 0.00 0.00 0.00
8.6: 0.32 0.02 0.00 0.00 0.00 0.00

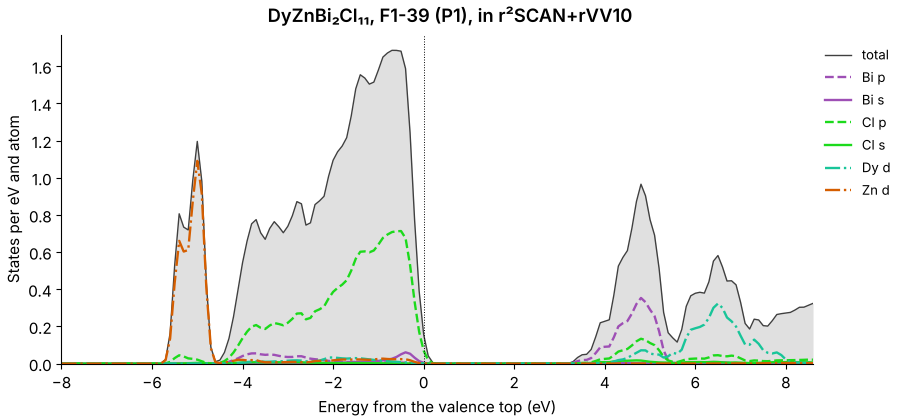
Density of states of F1-39, smeared by 0.1 eV. The gap on the k-mesh is 3.43 eV. The valence top has most weight on Cl p, and the conduction bottom on Bi p. No bands along a path were calculated for this cell of 60 atoms.

F1-SQS, a special quasirandom structure of polymorph F1, has 60 atoms in the cell that was calculated.
Relaxed:
P1; a 3.848, b 20.433, c 20.866, α 71.9, β 89.9, γ 90.0
Dy 0.900 0.247 0.397
Dy 0.900 0.495 0.649
Dy 0.399 0.603 0.788
Dy 0.399 0.488 0.159
Zn 0.914 0.145 0.811
Zn 0.910 0.035 0.695
Zn 0.898 0.372 0.041
Zn 0.902 0.260 0.924
Bi 0.933 0.892 0.568
Bi 0.381 0.758 0.426
Bi 0.900 0.995 0.149
Bi 0.400 0.105 0.289
Bi 0.400 0.359 0.535
Bi 0.909 0.617 0.297
Bi 0.902 0.737 0.904
Bi 0.397 0.849 0.042
Cl 0.900 0.213 0.277
Cl 0.900 0.645 0.415
Cl 0.390 0.877 0.458
Cl 0.400 0.572 0.576
Cl 0.899 0.120 0.183
Cl 0.399 0.886 0.164
Cl 0.899 0.027 0.369
Cl 0.408 0.805 0.639
Cl 0.892 0.830 0.341
Cl 0.399 0.981 0.257
Cl 0.893 0.733 0.525
Cl 0.901 0.465 0.526
Cl 0.910 0.926 0.687
Cl 0.413 0.201 0.762
Cl 0.400 0.322 0.322
Cl 0.900 0.371 0.429
Cl 0.399 0.145 0.410
Cl 0.901 0.278 0.611
Cl 0.913 0.035 0.806
Cl 0.408 0.992 0.538
Cl 0.400 0.235 0.498
Cl 0.411 0.092 0.649
Cl 0.900 0.704 0.780
Cl 0.908 0.150 0.920
Cl 0.399 0.430 0.997
Cl 0.399 0.075 0.072
Cl 0.899 0.616 0.687
Cl 0.400 0.391 0.660
Cl 0.899 0.524 0.859
Cl 0.898 0.381 0.149
Cl 0.402 0.315 0.875
Cl 0.399 0.482 0.749
Cl 0.901 0.264 0.034
Cl 0.900 0.960 0.027
Cl 0.899 0.469 0.252
Cl 0.400 0.718 0.276
Cl 0.400 0.816 0.826
Cl 0.900 0.863 0.936
Cl 0.399 0.629 0.912
Cl 0.899 0.771 0.120
Cl 0.401 0.529 0.366
Cl 0.899 0.551 0.073
Cl 0.399 0.723 0.010
Cl 0.398 0.608 0.185
Dy has 7 or 8 Cl at 2.65–2.98 Å; Zn has 4 Cl at 2.27–2.32 Å; Bi has 6 to 8 Cl at 2.66–3.12 Å (uncounted ones from 3.19).
By those neighbours, the Dy polyhedra share edges and faces with one another and form chains; the Zn polyhedra share corners with one another and form chains; the Bi polyhedra share corners, edges and faces with one another and form chains. All the bonds between cations and anions together form sheets.
Volume 25.99 Å³/atom. Energy +5.4 meV/atom above DFT's lowest, where the learned potential had +6.8 above its own lowest of these.
On the final k-mesh, 6×2×2, the largest force is 0.023 eV/Å.
The gap is 3.41 eV, and direct to within 0.005 eV.
The valence top lies at k = (0.000, 0.000, 0.500) in the calculated cell's axes, and is 85% Cl p and 10% Bi s. Its inverse masses along x, y and z are 0.48, 0.48 and 0.32 per electron mass.
The conduction bottom lies at k = (0.000, 0.000, 0.000) in the calculated cell's axes, and is 74% Bi p, 11% Cl p and 11% Cl s. Its inverse masses along x, y and z are 2.50, 0.07 and 0.02 per electron mass.
The relaxation and the bands in r²SCAN+rVV10 took 6094 s on 60 CPU cores (Intel(R) Xeon(R) Processor).

F2-1, one ordering of polymorph F2, has 60 atoms in the cell that was calculated.
Relaxed:
P1; a 3.828, b 20.573, c 20.992, α 108.7, β 90.0, γ 90.0
Dy 0.843 0.649 0.493
Dy 0.342 0.783 0.379
Dy 0.841 0.907 0.257
Dy 0.341 0.041 0.143
Zn 0.332 0.757 0.893
Zn 0.333 0.712 0.021
Zn 0.838 0.980 0.615
Zn 0.831 0.935 0.742
Bi 0.782 0.537 0.121
Bi 0.368 0.406 0.250
Bi 0.838 0.152 0.005
Bi 0.344 0.290 0.889
Bi 0.844 0.400 0.747
Bi 0.347 0.538 0.632
Bi 0.825 0.284 0.386
Bi 0.291 0.153 0.515
Cl 0.842 0.275 0.783
Cl 0.843 0.415 0.353
Cl 0.338 0.434 0.118
Cl 0.342 0.573 0.419
Cl 0.841 0.183 0.879
Cl 0.341 0.164 0.110
Cl 0.843 0.371 0.966
Cl 0.333 0.626 0.195
Cl 0.846 0.325 0.172
Cl 0.341 0.259 0.015
Cl 0.837 0.511 0.255
Cl 0.844 0.526 0.527
Cl 0.833 0.694 0.073
Cl 0.831 0.779 0.843
Cl 0.342 0.319 0.670
Cl 0.844 0.431 0.621
Cl 0.343 0.415 0.853
Cl 0.845 0.619 0.709
Cl 0.835 0.873 0.630
Cl 0.334 0.539 0.025
Cl 0.344 0.507 0.757
Cl 0.328 0.651 0.908
Cl 0.841 0.778 0.282
Cl 0.332 0.818 0.006
Cl 0.337 0.996 0.562
Cl 0.340 0.071 0.928
Cl 0.842 0.682 0.369
Cl 0.344 0.663 0.594
Cl 0.842 0.858 0.455
Cl 0.838 0.152 0.611
Cl 0.332 0.913 0.792
Cl 0.342 0.749 0.500
Cl 0.833 0.041 0.728
Cl 0.840 0.027 0.042
Cl 0.838 0.256 0.518
Cl 0.343 0.275 0.284
Cl 0.340 0.832 0.181
Cl 0.840 0.941 0.136
Cl 0.342 0.912 0.354
Cl 0.841 0.118 0.218
Cl 0.340 0.365 0.464
Cl 0.836 0.064 0.441
Cl 0.341 0.008 0.267
Cl 0.339 0.179 0.381
Dy has 8 Cl at 2.65–2.89 Å; Zn has 4 Cl at 2.29–2.31 Å; Bi has 7 or 8 Cl at 2.63–3.03 Å.
By those neighbours, the Dy polyhedra share edges and faces with one another and form chains; the Zn polyhedra share corners and edges with one another and form chains; the Bi polyhedra share edges and faces with one another and form chains. All the bonds between cations and anions together form chains and sheets.
Volume 26.10 Å³/atom. Energy +2.1 meV/atom above DFT's lowest, where the learned potential had +0.3 above its own lowest of these.
On the final k-mesh, 6×2×2, the largest force is 0.032 eV/Å.
The gap is 3.34 eV, and the smallest direct one 3.34 eV.
The valence top lies at k = (0.000, 0.500, 0.500) in the calculated cell's axes, and is 89% Cl p, 4% Dy p and 4% Bi s. Its inverse masses along x, y and z are 0.23, 0.22 and 0.47 per electron mass.
The conduction bottom lies at k = (0.000, 0.500, 0.000) in the calculated cell's axes, and is 75% Bi p, 11% Cl p and 11% Cl s. Its inverse masses along x, y and z are 2.45, 0.06 and 0.25 per electron mass.
The relaxation and the bands in r²SCAN+rVV10 took 5994 s on 60 CPU cores (Intel(R) Xeon(R) Processor).

F2-176, an ordering of polymorph F2, has 60 atoms in the cell that was calculated.
Relaxed:
P1; a 3.819, b 20.831, c 20.867, α 108.8, β 90.0, γ 90.1
Dy 0.659 0.250 0.406
Dy 0.157 0.004 0.158
Dy 0.159 0.748 0.400
Dy 0.159 0.495 0.646
Zn 0.657 0.886 0.753
Zn 0.657 0.014 0.708
Zn 0.166 0.623 0.980
Zn 0.168 0.752 0.937
Bi 0.213 0.122 0.533
Bi 0.657 0.888 0.292
Bi 0.661 0.632 0.534
Bi 0.658 0.381 0.782
Bi 0.172 0.386 0.286
Bi 0.719 0.515 0.157
Bi 0.158 0.254 0.907
Bi 0.656 0.141 0.045
Cl 0.159 0.782 0.278
Cl 0.160 0.349 0.414
Cl 0.662 0.121 0.432
Cl 0.659 0.419 0.570
Cl 0.158 0.880 0.188
Cl 0.658 0.104 0.168
Cl 0.159 0.966 0.372
Cl 0.664 0.196 0.621
Cl 0.157 0.175 0.329
Cl 0.658 0.014 0.258
Cl 0.164 0.255 0.505
Cl 0.159 0.527 0.524
Cl 0.158 0.067 0.691
Cl 0.157 0.836 0.774
Cl 0.659 0.673 0.323
Cl 0.159 0.623 0.429
Cl 0.660 0.849 0.414
Cl 0.161 0.711 0.613
Cl 0.166 0.638 0.875
Cl 0.661 0.025 0.535
Cl 0.661 0.757 0.499
Cl 0.657 0.900 0.648
Cl 0.157 0.278 0.775
Cl 0.658 0.000 0.813
Cl 0.666 0.569 0.997
Cl 0.658 0.928 0.082
Cl 0.158 0.370 0.677
Cl 0.660 0.597 0.658
Cl 0.159 0.462 0.859
Cl 0.164 0.612 0.154
Cl 0.668 0.803 0.916
Cl 0.659 0.505 0.746
Cl 0.168 0.736 0.041
Cl 0.157 0.035 0.033
Cl 0.165 0.518 0.258
Cl 0.659 0.282 0.279
Cl 0.657 0.174 0.829
Cl 0.157 0.129 0.940
Cl 0.658 0.358 0.913
Cl 0.158 0.219 0.125
Cl 0.661 0.464 0.367
Cl 0.165 0.441 0.068
Cl 0.658 0.268 0.013
Cl 0.663 0.380 0.183
Dy has 8 Cl at 2.64–2.93 Å; Zn has 4 Cl at 2.29–2.31 Å; Bi has 7 or 8 Cl at 2.63–3.05 Å.
By those neighbours, the Dy polyhedra share faces with one another and form chains; the Zn polyhedra share corners and edges with one another and form chains; the Bi polyhedra share edges and faces with one another and form chains. All the bonds between cations and anions together form chains and sheets.
Volume 26.19 Å³/atom. Energy +2.8 meV/atom above DFT's lowest, where the learned potential had +2.9 above its own lowest of these.
On the final k-mesh, 6×2×2, the largest force is 0.028 eV/Å.
The gap is 3.53 eV, and direct to within 0.005 eV.
The valence top lies at k = (0.000, 0.500, 0.000) in the calculated cell's axes, and is 83% Cl p and 13% Bi s. Its inverse masses along x, y and z are 0.41, 0.02 and 0.29 per electron mass.
The conduction bottom lies at k = (0.000, 0.000, 0.000) in the calculated cell's axes, and is 70% Bi p, 11% Cl p, 10% Cl s and 7% Dy d. Its inverse masses along x, y and z are 2.38, 0.58 and 0.09 per electron mass.
The relaxation and the bands in r²SCAN+rVV10 took 7493 s on 60 CPU cores (AMD EPYC).

F2-200, an ordering of polymorph F2, has 60 atoms in the cell that was calculated.
Relaxed:
P1; a 3.818, b 20.662, c 21.002, α 108.7, β 90.1, γ 90.0
Dy 0.338 0.464 0.368
Dy 0.340 0.216 0.619
Dy 0.338 0.847 0.485
Dy 0.839 0.094 0.743
Zn 0.341 0.247 0.109
Zn 0.343 0.290 0.981
Zn 0.836 0.013 0.387
Zn 0.833 0.060 0.260
Bi 0.776 0.464 0.878
Bi 0.375 0.594 0.748
Bi 0.848 0.848 0.997
Bi 0.330 0.709 0.111
Bi 0.846 0.600 0.253
Bi 0.842 0.352 0.505
Bi 0.813 0.718 0.611
Bi 0.335 0.959 0.857
Cl 0.839 0.725 0.218
Cl 0.839 0.586 0.645
Cl 0.339 0.567 0.881
Cl 0.340 0.432 0.583
Cl 0.840 0.815 0.122
Cl 0.339 0.834 0.891
Cl 0.836 0.628 0.034
Cl 0.332 0.375 0.804
Cl 0.846 0.676 0.826
Cl 0.338 0.741 0.986
Cl 0.835 0.490 0.743
Cl 0.840 0.476 0.468
Cl 0.842 0.307 0.928
Cl 0.841 0.225 0.159
Cl 0.339 0.680 0.331
Cl 0.838 0.566 0.378
Cl 0.336 0.584 0.147
Cl 0.837 0.388 0.293
Cl 0.836 0.119 0.373
Cl 0.338 0.463 0.975
Cl 0.337 0.495 0.245
Cl 0.343 0.352 0.093
Cl 0.841 0.222 0.716
Cl 0.341 0.185 0.997
Cl 0.336 0.997 0.441
Cl 0.342 0.927 0.075
Cl 0.841 0.317 0.631
Cl 0.338 0.339 0.400
Cl 0.839 0.141 0.544
Cl 0.838 0.846 0.392
Cl 0.333 0.083 0.211
Cl 0.339 0.247 0.497
Cl 0.834 0.954 0.274
Cl 0.841 0.974 0.964
Cl 0.836 0.749 0.482
Cl 0.340 0.727 0.713
Cl 0.341 0.170 0.819
Cl 0.840 0.063 0.865
Cl 0.340 0.089 0.646
Cl 0.838 0.879 0.778
Cl 0.334 0.636 0.533
Cl 0.839 0.930 0.556
Cl 0.339 0.993 0.731
Cl 0.339 0.823 0.615
Dy has 7 or 8 Cl at 2.64–2.92 Å; Zn has 4 Cl at 2.29–2.31 Å; Bi has 7 or 8 Cl at 2.62–3.06 Å.
By those neighbours, the Dy polyhedra share edges and faces with one another and form chains; the Zn polyhedra share corners and edges with one another and form chains; the Bi polyhedra share edges and faces with one another and form chains. All the bonds between cations and anions together form chains and sheets.
Volume 26.16 Å³/atom. Energy +3.6 meV/atom above DFT's lowest, where the learned potential had +3.5 above its own lowest of these.
On the final k-mesh, 6×2×2, the largest force is 0.036 eV/Å.
The gap is 3.39 eV, and direct to within 0.005 eV.
The valence top lies at k = (0.000, 0.500, 0.000) in the calculated cell's axes, and is 86% Cl p and 8% Bi s. Its inverse masses along x, y and z are 0.36, 0.26 and 0.12 per electron mass.
The conduction bottom lies at k = (0.000, 0.000, 0.500) in the calculated cell's axes, and is 74% Bi p, 11% Cl p and 11% Cl s. Its inverse masses along x, y and z are 2.38, 0.06 and 0.15 per electron mass.
The relaxation and the bands in r²SCAN+rVV10 took 6567 s on 60 CPU cores (Intel(R) Xeon(R) Processor).

F2-32, an ordering of polymorph F2, has 60 atoms in the cell that was calculated.
Relaxed:
P1; a 3.818, b 20.762, c 20.881, α 108.7, β 90.1, γ 90.0
Dy 0.341 0.710 0.112
Dy 0.840 0.352 0.505
Dy 0.340 0.218 0.618
Dy 0.343 0.957 0.858
Zn 0.340 0.244 0.111
Zn 0.342 0.290 0.984
Zn 0.835 0.021 0.381
Zn 0.835 0.065 0.253
Bi 0.781 0.465 0.881
Bi 0.371 0.593 0.750
Bi 0.841 0.845 0.996
Bi 0.841 0.601 0.252
Bi 0.336 0.464 0.367
Bi 0.819 0.716 0.614
Bi 0.284 0.846 0.485
Bi 0.839 0.092 0.743
Cl 0.842 0.724 0.213
Cl 0.841 0.585 0.647
Cl 0.340 0.566 0.884
Cl 0.342 0.427 0.581
Cl 0.843 0.811 0.121
Cl 0.342 0.834 0.891
Cl 0.839 0.633 0.038
Cl 0.334 0.375 0.807
Cl 0.847 0.674 0.829
Cl 0.342 0.740 0.987
Cl 0.836 0.489 0.746
Cl 0.839 0.474 0.472
Cl 0.841 0.307 0.931
Cl 0.841 0.222 0.162
Cl 0.340 0.682 0.329
Cl 0.839 0.570 0.378
Cl 0.340 0.588 0.147
Cl 0.837 0.384 0.289
Cl 0.837 0.126 0.366
Cl 0.338 0.462 0.978
Cl 0.338 0.495 0.242
Cl 0.342 0.350 0.097
Cl 0.842 0.223 0.717
Cl 0.340 0.184 0.998
Cl 0.336 0.004 0.435
Cl 0.343 0.924 0.074
Cl 0.842 0.318 0.630
Cl 0.338 0.339 0.404
Cl 0.841 0.144 0.541
Cl 0.835 0.848 0.388
Cl 0.335 0.086 0.202
Cl 0.340 0.253 0.497
Cl 0.833 0.960 0.268
Cl 0.843 0.970 0.959
Cl 0.835 0.743 0.481
Cl 0.342 0.724 0.717
Cl 0.342 0.171 0.823
Cl 0.843 0.057 0.867
Cl 0.341 0.088 0.641
Cl 0.841 0.881 0.783
Cl 0.337 0.635 0.536
Cl 0.835 0.934 0.559
Cl 0.342 0.987 0.732
Cl 0.337 0.819 0.619
Dy has 8 Cl at 2.64–2.89 Å; Zn has 4 Cl at 2.29–2.31 Å; Bi has 7 or 8 Cl at 2.62–3.04 Å.
By those neighbours, the Dy polyhedra share edges and faces with one another and form chains; the Zn polyhedra share corners and edges with one another and form chains; the Bi polyhedra share edges and faces with one another and form chains. All the bonds between cations and anions together form chains and sheets.
Volume 26.14 Å³/atom. Energy +2.2 meV/atom above DFT's lowest, where the learned potential had +1.1 above its own lowest of these.
On the final k-mesh, 6×2×2, the largest force is 0.036 eV/Å.
The gap is 3.51 eV, and direct.
The valence top lies at k = (0.000, 0.500, 0.000) in the calculated cell's axes, and is 84% Cl p and 11% Bi s. Its inverse masses along x, y and z are 0.50, 0.50 and 0.30 per electron mass.
The conduction bottom lies at k = (0.000, 0.500, 0.000) in the calculated cell's axes, and is 74% Bi p, 12% Cl p and 10% Cl s. Its inverse masses along x, y and z are 2.31, 0.09 and 0.15 per electron mass.
The relaxation and the bands in r²SCAN+rVV10 took 8273 s on 60 CPU cores (Intel(R) Xeon(R) Processor).

F3-1, one ordering of polymorph F3, has 45 atoms in the cell that was calculated.
Its relaxation, from the learned potential's structure, with the volume in Å³/atom, the pressure in GPa, the largest force in eV/Å and the energy in meV/atom above the last step's:
26.333 +0.59 0.468 +3.49
26.863 +0.21 0.467 +4.10
26.293 +0.17 0.156 +0.47
26.269 +0.07 0.066 +0.12
26.256 +0.05 0.042 +0.03
26.249 +0.07 0.018 0.00
Relaxed:
P1; a 6.279, b 11.180, c 17.884, α 75.3, β 84.4, γ 76.8
Dy 0.180 0.831 0.950
Dy 0.370 0.750 0.718
Dy 0.851 0.157 0.952
Zn 0.900 0.347 0.501
Zn 0.053 0.665 0.406
Zn 0.525 0.661 0.502
Bi 0.049 0.085 0.675
Bi 0.581 0.206 0.264
Bi 0.530 0.484 0.973
Bi 0.952 0.922 0.190
Bi 0.690 0.405 0.722
Bi 0.280 0.568 0.195
Cl 0.172 0.341 0.215
Cl 0.943 0.866 0.691
Cl 0.420 0.122 0.391
Cl 0.605 0.720 0.953
Cl 0.364 0.927 0.795
Cl 0.656 0.463 0.112
Cl 0.848 0.990 0.865
Cl 0.401 0.962 0.607
Cl 0.921 0.137 0.526
Cl 0.602 0.413 0.307
Cl 0.133 0.595 0.046
Cl 0.698 0.767 0.398
Cl 0.261 0.544 0.700
Cl 0.526 0.994 0.212
Cl 0.947 0.381 0.952
Cl 0.707 0.594 0.795
Cl 0.992 0.141 0.106
Cl 0.170 0.668 0.861
Cl 0.685 0.671 0.608
Cl 0.161 0.738 0.501
Cl 0.968 0.036 0.307
Cl 0.494 0.242 0.038
Cl 0.860 0.669 0.213
Cl 0.607 0.197 0.690
Cl 0.078 0.458 0.402
Cl 0.273 0.048 0.952
Cl 0.034 0.253 0.798
Cl 0.331 0.804 0.107
Cl 0.512 0.314 0.857
Cl 0.068 0.352 0.609
Cl 0.547 0.451 0.512
Cl 0.279 0.725 0.303
Cl 0.821 0.920 0.044
Dy has 7 or 8 Cl at 2.63–2.97 Å; Zn has 4 Cl at 2.25–2.30 Å; Bi has 5 to 7 Cl at 2.44–3.14 Å (uncounted ones from 3.16).
By those neighbours, the Dy polyhedra share edges and faces with one another and form isolated groups; the Zn polyhedra share corners with one another and form chains; the Bi polyhedra share edges and faces with one another and form isolated groups and chains. All the bonds between cations and anions together form a three-dimensional network.

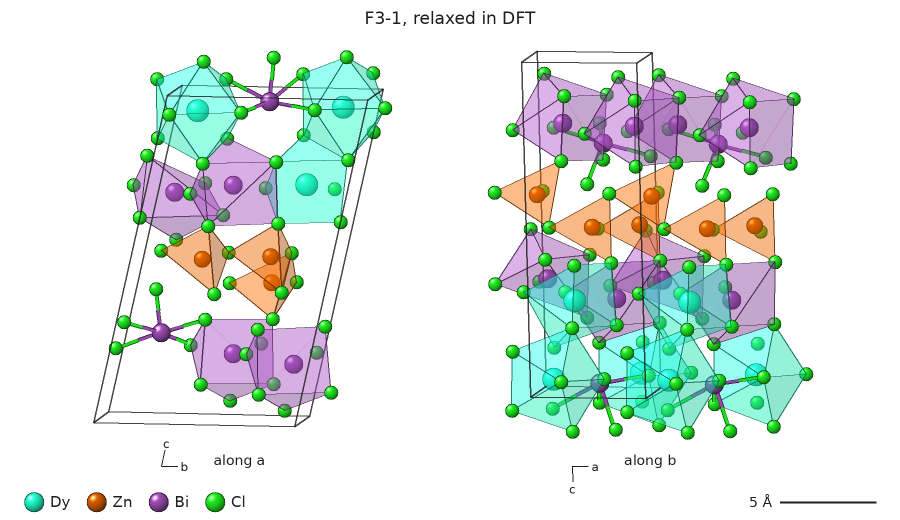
F3-1, relaxed in DFT, seen along a (left) and along b (right), with its conventional cell outlined. Polyhedra are drawn round Dy, Zn and Bi where four to nine neighbours enclose it.

Volume 26.25 Å³/atom. Energy +1.6 meV/atom above DFT's lowest, where the learned potential had +0.4 above its own lowest of these.
On the final k-mesh, 4×2×2, the largest force is 0.019 eV/Å.
The gap is 3.68 eV, and the smallest direct one 3.83 eV.
The valence top lies at k = (0.000, 0.500, 0.000) in the calculated cell's axes, and is 77% Cl p, 18% Bi s and 4% Bi p. Its inverse masses along x, y and z are -0.09, -0.24 and 0.01 per electron mass.
The conduction bottom lies at k = (0.500, 0.500, 0.500) in the calculated cell's axes, and is 68% Bi p, 15% Cl p, 8% Dy d and 7% Cl s. Its inverse masses along x, y and z are 0.62, 1.48 and 0.01 per electron mass.
The relaxation and the bands in r²SCAN+rVV10 took 3165 s on 60 CPU cores (AMD EPYC).
The density of states per eV and atom, smeared by 0.1 eV, against the energy in eV from the valence top. An orbital's share counts only what lies in the atoms' spheres. Energies with no states are left out. Columns: total, Cl p, Zn d, Dy d, Bi p.
-6.0: 0.03 0.00 0.02 0.00 0.00
-5.8: 0.41 0.03 0.33 0.00 0.00
-5.6: 0.69 0.04 0.57 0.00 0.00
-5.4: 1.10 0.04 0.95 0.00 0.00
-5.2: 0.98 0.02 0.89 0.00 0.00
-5.0: 0.12 0.00 0.11 0.00 0.00
-4.6: 0.04 0.01 0.00 0.00 0.00
-4.4: 0.29 0.07 0.04 0.00 0.00
-4.2: 0.14 0.03 0.01 0.00 0.00
-4.0: 0.32 0.08 0.01 0.00 0.02
-3.8: 0.59 0.15 0.01 0.01 0.05
-3.6: 0.76 0.21 0.01 0.01 0.06
-3.4: 0.85 0.24 0.01 0.01 0.07
-3.2: 0.76 0.22 0.01 0.01 0.05
-3.0: 0.75 0.23 0.01 0.01 0.04
-2.8: 0.80 0.25 0.01 0.01 0.03
-2.6: 0.84 0.27 0.01 0.02 0.03
-2.4: 0.91 0.30 0.02 0.02 0.03
-2.2: 1.00 0.34 0.02 0.03 0.02
-2.0: 1.14 0.40 0.02 0.03 0.02
-1.8: 1.25 0.46 0.02 0.03 0.02
-1.6: 1.35 0.51 0.02 0.03 0.01
-1.4: 1.55 0.60 0.03 0.02 0.01
-1.2: 1.61 0.64 0.03 0.02 0.01
-1.0: 1.66 0.68 0.03 0.01 0.01
-0.8: 1.64 0.68 0.03 0.01 0.01
-0.6: 1.46 0.61 0.02 0.01 0.01
-0.4: 1.12 0.48 0.01 0.00 0.01
-0.2: 0.88 0.37 0.00 0.00 0.01
0.0: 0.29 0.12 0.00 0.00 0.00
0.2: 0.01 0.00 0.00 0.00 0.00
3.6: 0.02 0.00 0.00 0.00 0.01
3.8: 0.17 0.02 0.00 0.01 0.06
4.0: 0.43 0.05 0.00 0.01 0.17
4.2: 0.46 0.06 0.00 0.01 0.18
4.4: 0.61 0.08 0.00 0.02 0.23
4.6: 0.52 0.07 0.00 0.03 0.19
4.8: 0.61 0.08 0.00 0.06 0.21
5.0: 0.68 0.09 0.00 0.08 0.22
5.2: 0.67 0.08 0.00 0.12 0.18
5.4: 0.51 0.06 0.00 0.10 0.11
5.6: 0.26 0.02 0.00 0.11 0.02
5.8: 0.16 0.01 0.00 0.08 0.01
6.0: 0.20 0.02 0.00 0.07 0.00
6.2: 0.60 0.05 0.00 0.29 0.01
6.4: 0.73 0.06 0.00 0.37 0.01
6.6: 0.44 0.04 0.00 0.25 0.01
6.8: 0.19 0.01 0.00 0.11 0.00
7.0: 0.21 0.02 0.00 0.12 0.00
7.2: 0.32 0.02 0.00 0.14 0.00
7.4: 0.39 0.03 0.00 0.16 0.00
7.6: 0.21 0.01 0.00 0.05 0.00
7.8: 0.11 0.01 0.00 0.00 0.00
8.0: 0.18 0.01 0.00 0.00 0.00
8.2: 0.22 0.01 0.00 0.00 0.00
8.4: 0.31 0.02 0.00 0.00 0.00
8.6: 0.33 0.02 0.00 0.01 0.00
8.8: 0.50 0.03 0.00 0.01 0.00
9.0: 0.40 0.02 0.00 0.01 0.00
9.2: 0.53 0.03 0.00 0.01 0.00
9.4: 0.56 0.03 0.00 0.01 0.00

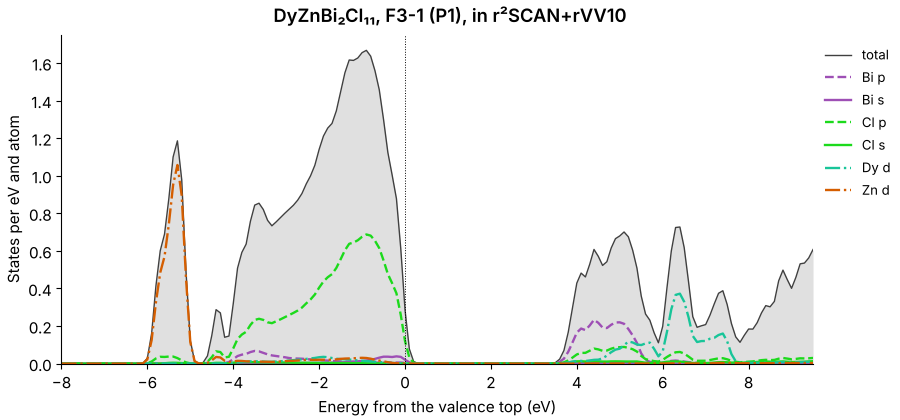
Density of states of F3-1, smeared by 0.1 eV. The gap on the k-mesh is 3.68 eV. The valence top has most weight on Cl p, and the conduction bottom on Bi p. No bands along a path were calculated for this cell of 45 atoms.

F3-18, an ordering of polymorph F3, has 45 atoms in the cell that was calculated.
Relaxed:
P1; a 6.280, b 11.175, c 17.911, α 75.2, β 84.4, γ 77.0
Dy 0.178 0.831 0.948
Dy 0.371 0.754 0.716
Dy 0.970 0.901 0.193
Zn 0.901 0.348 0.501
Zn 0.048 0.665 0.407
Zn 0.523 0.661 0.503
Bi 0.047 0.088 0.676
Bi 0.591 0.192 0.258
Bi 0.526 0.487 0.969
Bi 0.860 0.152 0.963
Bi 0.687 0.406 0.725
Bi 0.295 0.555 0.195
Cl 0.173 0.338 0.214
Cl 0.944 0.868 0.691
Cl 0.428 0.114 0.386
Cl 0.602 0.722 0.954
Cl 0.365 0.928 0.795
Cl 0.655 0.468 0.111
Cl 0.851 0.985 0.864
Cl 0.401 0.967 0.607
Cl 0.920 0.138 0.527
Cl 0.596 0.411 0.304
Cl 0.135 0.595 0.046
Cl 0.693 0.765 0.397
Cl 0.259 0.550 0.697
Cl 0.541 0.987 0.211
Cl 0.948 0.387 0.954
Cl 0.707 0.598 0.795
Cl 0.994 0.131 0.109
Cl 0.171 0.667 0.860
Cl 0.685 0.676 0.607
Cl 0.159 0.739 0.500
Cl 0.972 0.027 0.302
Cl 0.478 0.250 0.044
Cl 0.862 0.676 0.213
Cl 0.606 0.199 0.692
Cl 0.078 0.459 0.401
Cl 0.285 0.046 0.952
Cl 0.034 0.256 0.796
Cl 0.324 0.806 0.111
Cl 0.497 0.325 0.857
Cl 0.067 0.355 0.608
Cl 0.547 0.451 0.510
Cl 0.262 0.734 0.300
Cl 0.827 0.909 0.047
Dy has 7 or 8 Cl at 2.64–3.07 Å; Zn has 4 Cl at 2.25–2.29 Å; Bi has 5 to 8 Cl at 2.44–3.11 Å (uncounted ones from 3.18).
By those neighbours, the Dy polyhedra share edges with one another and form isolated groups; the Zn polyhedra share corners with one another and form chains; the Bi polyhedra share corners, edges and faces with one another and form isolated groups. All the bonds between cations and anions together form a three-dimensional network.
Volume 26.29 Å³/atom. Energy +3.0 meV/atom above DFT's lowest, where the learned potential had +5.0 above its own lowest of these.
On the final k-mesh, 4×2×2, the largest force is 0.022 eV/Å.
The gap is 3.73 eV, and the smallest direct one 3.87 eV.
The valence top lies at k = (0.000, 0.500, 0.000) in the calculated cell's axes, and is 84% Cl p and 12% Bi s. Its inverse masses along x, y and z are 0.18, 0.08 and 0.02 per electron mass.
The conduction bottom lies at k = (0.500, 0.500, 0.000) in the calculated cell's axes, and is 70% Bi p, 15% Cl p, 8% Cl s and 5% Dy d. Its inverse masses along x, y and z are 0.61, 1.44 and 0.07 per electron mass.
The relaxation and the bands in r²SCAN+rVV10 took 2527 s on 60 CPU cores (Intel(R) Xeon(R) Processor).

F3-36, an ordering of polymorph F3, has 45 atoms in the cell that was calculated.
Relaxed:
P1; a 6.291, b 11.145, c 17.898, α 75.6, β 84.4, γ 76.7
Dy 0.969 0.906 0.193
Dy 0.707 0.411 0.720
Dy 0.292 0.563 0.197
Zn 0.884 0.346 0.498
Zn 0.042 0.664 0.408
Zn 0.521 0.651 0.500
Bi 0.176 0.844 0.943
Bi 0.039 0.090 0.674
Bi 0.587 0.199 0.260
Bi 0.520 0.491 0.976
Bi 0.361 0.745 0.720
Bi 0.846 0.164 0.964
Cl 0.180 0.342 0.217
Cl 0.928 0.871 0.689
Cl 0.435 0.124 0.389
Cl 0.614 0.721 0.953
Cl 0.367 0.929 0.795
Cl 0.651 0.474 0.114
Cl 0.842 0.992 0.860
Cl 0.400 0.971 0.605
Cl 0.919 0.135 0.525
Cl 0.582 0.427 0.300
Cl 0.141 0.586 0.051
Cl 0.687 0.766 0.399
Cl 0.283 0.526 0.697
Cl 0.539 0.991 0.215
Cl 0.951 0.388 0.956
Cl 0.721 0.595 0.791
Cl 0.997 0.134 0.111
Cl 0.171 0.657 0.858
Cl 0.703 0.644 0.606
Cl 0.160 0.736 0.502
Cl 0.973 0.025 0.304
Cl 0.482 0.249 0.049
Cl 0.872 0.676 0.213
Cl 0.607 0.211 0.688
Cl 0.066 0.459 0.401
Cl 0.289 0.051 0.954
Cl 0.043 0.256 0.791
Cl 0.329 0.799 0.118
Cl 0.520 0.326 0.860
Cl 0.039 0.361 0.607
Cl 0.528 0.445 0.501
Cl 0.262 0.726 0.301
Cl 0.818 0.917 0.049
Dy has 7 Cl at 2.61–2.88 Å; Zn has 4 Cl at 2.24–2.32 Å; Bi has 5 or 7 Cl at 2.44–3.13 Å (uncounted ones from 3.23).
By those neighbours, the Dy polyhedra share faces with one another and form isolated groups; the Zn polyhedra share corners with one another and form chains; the Bi polyhedra share corners, edges and faces with one another and form isolated groups and chains. All the bonds between cations and anions together form a three-dimensional network.
Volume 26.27 Å³/atom. Energy +7.6 meV/atom above DFT's lowest, where the learned potential had +7.8 above its own lowest of these.
On the final k-mesh, 4×2×2, the largest force is 0.033 eV/Å.
The gap is 3.61 eV, and the smallest direct one 3.77 eV.
The valence top lies at k = (0.000, 0.500, 0.000) in the calculated cell's axes, and is 84% Cl p and 11% Bi s. Its inverse masses along x, y and z are 0.32, 0.51 and 0.18 per electron mass.
The conduction bottom lies at k = (0.500, 0.500, 0.000) in the calculated cell's axes, and is 71% Bi p, 16% Cl p, 8% Cl s and 3% Dy d. Its inverse masses along x, y and z are 0.70, 1.51 and 0.10 per electron mass.
The relaxation and the bands in r²SCAN+rVV10 took 5299 s on 60 CPU cores (Intel(R) Xeon(R) Processor).
